# Absorption with the atoms in motion: Lu3B8Sb5O24, polymorph S11

The nominal charges in Lu3B8Sb5O24 are Lu +3, B +3, Sb +3 and O -2.

## Absorption with the atoms in motion, of Lu3B8Sb5O24 in polymorph S11

Structure: S11 (P1), 40 atoms

Displacing a supercell's atoms lets light drive transitions that the static crystal forbids, by momentum or by symmetry, and it shifts and smears the allowed ones. So the independent-particle spectrum of the main supercell of 160 atoms, from the calculation of the gap against temperature, is compared at rest and as displaced for 300 K. Each is VASP's, in r²SCAN+rVV10 at the held density, on a 2×2×2 mesh of 4 distinct wave vectors, with Gaussians of 0.1 eV. It is used up to 8.15 eV, within which the empty bands cover every transition. The density comes from one wave vector and the mesh need not have the crystal's symmetry, so directions that should be alike can differ a little.

### At rest

The least gap on the mesh is 4.1489 eV. VASP printed these diagonal components:

```
  frequency dependent IMAGINARY DIELECTRIC FUNCTION (independent particle, no local field effects) density-density
     E(ev)      X         Y         Z
    3.000000    0.000000    0.000000    0.000000
    3.100000    0.000000    0.000000    0.000000
    3.200000    0.000000    0.000000    0.000000
    3.300000    0.000000    0.000000    0.000000
    3.400000    0.000000    0.000000    0.000000
    3.500000    0.000000    0.000000    0.000000
    3.600000    0.000000    0.000000    0.000000
    3.700000    0.000000    0.000000    0.000000
    3.800000    0.000000    0.000000    0.000000
    3.900000    0.000003    0.000025    0.000010
    4.000000    0.000475    0.002991    0.001488
    4.100000    0.014743    0.055390    0.037579
    4.200000    0.124629    0.238439    0.232138
    4.300000    0.467448    0.465228    0.587130
    4.400000    1.119840    0.616293    0.972242
    4.500000    1.670667    1.318664    1.276751
    4.600000    1.221576    2.842508    1.624702
    4.700000    1.130439    3.488306    2.056278
    4.800000    1.631902    3.170520    2.859754
    4.900000    1.668004    2.865809    3.275217
    5.000000    1.616224    2.167507    3.523692
    5.100000    1.690470    1.902291    3.341088
    5.200000    1.590472    1.793276    2.744862
    5.300000    1.923857    1.905795    2.701453
    5.400000    2.422979    2.598093    2.937228
    5.500000    3.177246    3.214543    2.687728
    5.600000    3.689541    3.258347    2.665142
    5.700000    3.892926    3.688034    2.926254
    5.800000    3.900775    3.872380    3.170692
    5.900000    4.116635    3.382662    3.402578
    6.000000    4.704041    2.900811    3.247660
    6.100000    4.796973    2.932495    2.999677
    6.200000    4.632853    3.050648    2.946214
    6.300000    4.864018    3.127060    3.080392
    6.400000    4.760286    3.426485    2.982134
    6.500000    4.345018    3.769654    3.354238
    6.600000    4.315356    3.719566    3.729980
    6.700000    4.544763    3.592068    3.774884
    6.800000    4.673765    3.490291    3.767380
    6.900000    4.451553    3.650288    3.778310
    7.000000    3.923206    3.799266    3.778663
    7.100000    3.838727    4.077755    4.035860
    7.200000    4.010228    4.218670    4.082403
    7.300000    4.107829    4.347488    4.040998
    7.400000    4.166850    4.478482    4.249950
    7.500000    4.041867    4.546405    4.408658
    7.600000    3.866914    4.325956    4.605325
    7.700000    3.693525    4.075999    4.512611
    7.800000    3.594273    4.074578    4.371343
    7.900000    3.651680    4.228297    4.387043
    8.000000    3.697395    4.080777    4.284744
    8.100000    3.721075    3.851671    4.061359
```

### At 300 K, pattern 1, forward

The least gap on the mesh is 3.5680 eV. VASP printed these diagonal components:

```
  frequency dependent IMAGINARY DIELECTRIC FUNCTION (independent particle, no local field effects) density-density
     E(ev)      X         Y         Z
    3.000000    0.000000    0.000000    0.000000
    3.100000    0.000000    0.000000    0.000000
    3.200000    0.000000    0.000000    0.000000
    3.300000    0.000004    0.000010    0.000004
    3.400000    0.000371    0.000898    0.000381
    3.500000    0.006206    0.012169    0.006030
    3.600000    0.036442    0.040077    0.033357
    3.700000    0.101675    0.085958    0.090817
    3.800000    0.154467    0.190980    0.159591
    3.900000    0.163193    0.262433    0.268214
    4.000000    0.271732    0.393649    0.428675
    4.100000    0.453698    0.575448    0.554394
    4.200000    0.623137    0.863827    0.793784
    4.300000    0.983787    1.842132    1.253966
    4.400000    1.329900    2.844535    1.701410
    4.500000    1.570579    2.721847    2.233126
    4.600000    1.724649    2.225666    2.516236
    4.700000    1.813397    1.989127    2.698044
    4.800000    1.891713    2.116112    3.065653
    4.900000    2.019678    2.268512    3.008049
    5.000000    2.053115    2.264055    2.852137
    5.100000    2.192805    2.299886    2.875296
    5.200000    2.468718    2.494569    3.032831
    5.300000    2.623295    2.698605    3.295913
    5.400000    2.918921    2.777982    3.307326
    5.500000    3.177311    2.812262    3.155039
    5.600000    3.316395    2.812837    3.223931
    5.700000    3.398312    2.886201    3.201869
    5.800000    3.624294    2.965208    3.048495
    5.900000    4.023788    3.086461    3.013907
    6.000000    4.271461    3.202586    2.964852
    6.100000    4.104405    3.323683    3.025170
    6.200000    4.125804    3.375066    3.183148
    6.300000    4.361772    3.533735    3.356655
    6.400000    4.411890    3.601244    3.426535
    6.500000    4.272613    3.740445    3.440634
    6.600000    4.141881    3.910141    3.558604
    6.700000    4.096099    3.813377    3.781714
    6.800000    4.254364    3.764332    3.841933
    6.900000    4.234003    3.893728    3.835283
    7.000000    4.151327    4.090005    3.975553
    7.100000    4.150748    4.161098    4.079281
    7.200000    4.134890    4.187911    4.164393
    7.300000    4.097563    4.215863    4.331942
    7.400000    4.024323    4.214787    4.377673
    7.500000    4.021237    4.309044    4.344039
    7.600000    3.970231    4.280503    4.258855
    7.700000    3.878124    4.137233    4.188286
    7.800000    3.854411    4.095513    4.088681
    7.900000    3.819961    4.080380    4.077557
    8.000000    3.784073    3.952173    4.103822
    8.100000    3.814349    3.778325    4.074851
```

### At 300 K, pattern 1, reversed

The least gap on the mesh is 3.6572 eV. VASP printed these diagonal components:

```
  frequency dependent IMAGINARY DIELECTRIC FUNCTION (independent particle, no local field effects) density-density
     E(ev)      X         Y         Z
    3.000000    0.000000    0.000000    0.000000
    3.100000    0.000000    0.000000    0.000000
    3.200000    0.000000    0.000000    0.000000
    3.300000    0.000000    0.000000    0.000000
    3.400000    0.000006    0.000008    0.000005
    3.500000    0.000467    0.000691    0.000437
    3.600000    0.005927    0.010542    0.007980
    3.700000    0.019540    0.051776    0.038682
    3.800000    0.042331    0.157941    0.108462
    3.900000    0.114961    0.255443    0.273905
    4.000000    0.285982    0.319145    0.415098
    4.100000    0.473589    0.352676    0.560850
    4.200000    0.595752    0.459319    0.828291
    4.300000    0.701256    0.732080    1.080539
    4.400000    1.032634    1.415627    1.324321
    4.500000    1.432530    2.282098    1.719354
    4.600000    1.523084    2.675269    2.229067
    4.700000    1.528471    2.522753    2.362064
    4.800000    1.617341    2.372691    2.548451
    4.900000    1.781663    2.335611    2.814461
    5.000000    2.116492    2.694118    2.964123
    5.100000    2.551164    2.918449    2.767040
    5.200000    2.972504    3.070269    2.727436
    5.300000    3.343981    3.108056    2.812229
    5.400000    3.472091    3.284908    2.854498
    5.500000    3.440009    3.641048    2.951722
    5.600000    3.709075    3.966067    3.138766
    5.700000    3.951913    3.659436    3.235329
    5.800000    4.115626    3.378860    3.169874
    5.900000    4.275830    3.225331    3.144493
    6.000000    4.198281    3.248487    3.116215
    6.100000    3.884200    3.316178    3.135283
    6.200000    3.895714    3.494005    3.221646
    6.300000    4.242037    3.561936    3.378519
    6.400000    4.357534    3.534136    3.393234
    6.500000    4.159696    3.426833    3.451181
    6.600000    4.146178    3.553980    3.574413
    6.700000    4.309148    3.752757    3.642944
    6.800000    4.305701    3.840172    3.765222
    6.900000    4.322211    3.920019    3.914357
    7.000000    4.229224    3.945046    4.045132
    7.100000    4.180713    3.897321    4.121413
    7.200000    4.159663    3.904187    4.162691
    7.300000    4.131441    4.025089    4.167611
    7.400000    4.045488    4.118424    4.145270
    7.500000    3.866692    4.080815    4.173431
    7.600000    3.700057    4.018860    4.184029
    7.700000    3.616999    3.981233    4.219270
    7.800000    3.657695    3.964252    4.142315
    7.900000    3.628646    3.942377    4.089968
    8.000000    3.600394    3.838706    4.096589
    8.100000    3.579704    3.715952    4.019689
```

### At 300 K, pattern 2, forward

The least gap on the mesh is 3.8185 eV. VASP printed these diagonal components:

```
  frequency dependent IMAGINARY DIELECTRIC FUNCTION (independent particle, no local field effects) density-density
     E(ev)      X         Y         Z
    3.000000    0.000000    0.000000    0.000000
    3.100000    0.000000    0.000000    0.000000
    3.200000    0.000000    0.000000    0.000000
    3.300000    0.000000    0.000000    0.000000
    3.400000    0.000000    0.000000    0.000000
    3.500000    0.000000    0.000000    0.000000
    3.600000    0.000007    0.000083    0.000084
    3.700000    0.000748    0.005175    0.004935
    3.800000    0.014757    0.067521    0.068988
    3.900000    0.064269    0.207974    0.280773
    4.000000    0.124376    0.260404    0.516499
    4.100000    0.224441    0.356360    0.704291
    4.200000    0.449087    0.588904    0.888002
    4.300000    0.811972    1.038372    1.088658
    4.400000    1.016570    1.772311    1.350471
    4.500000    1.306154    2.208072    1.665124
    4.600000    1.521349    2.232344    1.822200
    4.700000    1.491239    2.127708    1.828700
    4.800000    1.589384    2.355058    2.251086
    4.900000    1.777730    2.389608    2.734574
    5.000000    1.996627    2.410351    3.092378
    5.100000    2.172642    2.406919    3.296624
    5.200000    2.529622    2.400525    3.428202
    5.300000    3.125861    2.413245    3.139725
    5.400000    3.512712    2.561211    2.990379
    5.500000    3.832696    2.838884    2.972574
    5.600000    4.157460    3.036507    3.063857
    5.700000    4.393305    2.885747    2.966790
    5.800000    4.322069    2.803496    2.822780
    5.900000    4.115117    2.798330    2.703800
    6.000000    3.922094    2.831293    2.841813
    6.100000    3.923303    3.098415    2.969503
    6.200000    4.185644    3.311174    3.113107
    6.300000    4.254710    3.260022    3.282656
    6.400000    4.107293    3.217259    3.338498
    6.500000    3.862067    3.374984    3.337404
    6.600000    3.740564    3.475810    3.435630
    6.700000    3.882163    3.717009    3.496828
    6.800000    4.070762    3.919637    3.601388
    6.900000    4.184640    4.038963    3.760878
    7.000000    4.076996    4.113968    3.818889
    7.100000    3.977594    4.209079    3.912576
    7.200000    3.954959    4.291019    4.046200
    7.300000    4.029475    4.330752    4.124428
    7.400000    4.159027    4.292114    4.214056
    7.500000    4.110683    4.273888    4.344937
    7.600000    3.939462    4.361795    4.454507
    7.700000    3.835924    4.335204    4.531197
    7.800000    3.793562    4.187830    4.511913
    7.900000    3.790600    4.135446    4.459660
    8.000000    3.789405    4.115111    4.398830
    8.100000    3.834907    4.042161    4.321405
```

### At 300 K, pattern 2, reversed

The least gap on the mesh is 3.6919 eV. VASP printed these diagonal components:

```
  frequency dependent IMAGINARY DIELECTRIC FUNCTION (independent particle, no local field effects) density-density
     E(ev)      X         Y         Z
    3.000000    0.000000    0.000000    0.000000
    3.100000    0.000000    0.000000    0.000000
    3.200000    0.000000    0.000000    0.000000
    3.300000    0.000000    0.000000    0.000000
    3.400000    0.000012    0.000002    0.000007
    3.500000    0.001773    0.000370    0.001033
    3.600000    0.038827    0.008567    0.023440
    3.700000    0.129518    0.034663    0.082464
    3.800000    0.112201    0.046288    0.071812
    3.900000    0.210433    0.106708    0.123489
    4.000000    0.456483    0.292694    0.268082
    4.100000    0.678874    0.523074    0.426038
    4.200000    0.941140    0.813843    0.740203
    4.300000    1.161457    1.665155    1.436333
    4.400000    1.303377    2.326193    2.044695
    4.500000    1.474343    2.681603    2.479461
    4.600000    1.519813    2.690720    2.777817
    4.700000    1.545812    2.410873    2.658084
    4.800000    1.553957    2.197126    2.598874
    4.900000    1.714385    2.519516    2.634013
    5.000000    1.804515    2.599420    2.751086
    5.100000    1.893768    2.542122    2.761750
    5.200000    2.100779    2.866235    2.713566
    5.300000    2.370667    3.169700    2.676721
    5.400000    2.616355    3.681998    2.701974
    5.500000    2.936379    4.026327    2.885123
    5.600000    3.174301    3.629156    3.052496
    5.700000    3.444985    3.385806    3.251924
    5.800000    3.735013    3.426986    3.442430
    5.900000    4.065763    3.633483    3.469326
    6.000000    4.243102    3.616649    3.495282
    6.100000    4.213993    3.558938    3.687184
    6.200000    4.252243    3.581117    3.927736
    6.300000    4.268006    3.660162    3.859441
    6.400000    4.355057    3.751451    3.796775
    6.500000    4.452681    3.704082    3.715268
    6.600000    4.506184    3.674584    3.717769
    6.700000    4.721416    3.720921    3.792209
    6.800000    4.804175    3.791519    3.822786
    6.900000    4.704654    3.772849    3.809778
    7.000000    4.485390    3.868291    3.817848
    7.100000    4.287088    4.007010    3.800883
    7.200000    4.094715    4.015938    3.795943
    7.300000    4.005521    3.951029    3.863984
    7.400000    4.009441    4.030836    3.998458
    7.500000    3.879924    3.922330    4.081559
    7.600000    3.647195    3.771454    4.077706
    7.700000    3.596237    3.707193    4.082030
    7.800000    3.552074    3.666319    4.013914
    7.900000    3.509587    3.617498    3.959044
    8.000000    3.427892    3.600704    3.898539
    8.100000    3.403892    3.605563    3.730197
```

### The onset and the weight

VASP's data file has the same curves more finely. Averaged over the three directions, over steps of 0.02 eV, and over each pair of arrangements, they are:

```
E (eV), at rest, pattern 1, pattern 2
3.36 0.0000 0.0001 0.0000
3.38 0.0000 0.0001 0.0000
3.40 0.0000 0.0003 0.0000
3.42 0.0000 0.0005 0.0000
3.44 0.0000 0.0010 0.0000
3.46 0.0000 0.0018 0.0001
3.48 0.0000 0.0028 0.0002
3.50 0.0000 0.0044 0.0006
3.52 0.0000 0.0064 0.0012
3.54 0.0000 0.0091 0.0024
3.56 0.0000 0.0126 0.0044
3.58 0.0000 0.0170 0.0075
3.60 0.0000 0.0224 0.0119
3.62 0.0000 0.0290 0.0176
3.64 0.0000 0.0365 0.0243
3.66 0.0000 0.0451 0.0312
3.68 0.0000 0.0545 0.0376
3.70 0.0000 0.0648 0.0428
3.72 0.0000 0.0763 0.0466
3.74 0.0000 0.0892 0.0492
3.76 0.0000 0.1036 0.0520
3.78 0.0000 0.1192 0.0564
3.80 0.0000 0.1356 0.0639
3.82 0.0000 0.1524 0.0757
3.84 0.0000 0.1692 0.0923
3.86 0.0000 0.1861 0.1134
3.88 0.0000 0.2039 0.1382
3.90 0.0000 0.2232 0.1657
3.92 0.0000 0.2448 0.1949
3.94 0.0001 0.2689 0.2251
3.96 0.0003 0.2954 0.2561
3.98 0.0007 0.3235 0.2877
4.00 0.0017 0.3524 0.3198
4.02 0.0036 0.3814 0.3522
4.04 0.0071 0.4100 0.3849
4.06 0.0130 0.4383 0.4176
4.08 0.0224 0.4665 0.4510
4.10 0.0362 0.4952 0.4857
4.12 0.0556 0.5256 0.5232
4.14 0.0811 0.5590 0.5653
4.16 0.1133 0.5971 0.6139
4.18 0.1525 0.6418 0.6709
4.20 0.1988 0.6946 0.7375
4.22 0.2519 0.7568 0.8145
4.24 0.3109 0.8290 0.9014
4.26 0.3742 0.9110 0.9967
4.28 0.4399 1.0017 1.0975
4.30 0.5066 1.0993 1.2002
4.32 0.5742 1.2014 1.3006
4.34 0.6444 1.3055 1.3954
4.36 0.7206 1.4092 1.4826
4.38 0.8064 1.5106 1.5620
4.40 0.9034 1.6077 1.6354
4.42 1.0098 1.6995 1.7051
4.44 1.1205 1.7847 1.7735
4.46 1.2288 1.8625 1.8412
4.48 1.3295 1.9321 1.9072
4.50 1.4217 1.9927 1.9686
4.52 1.5089 2.0437 2.0214
4.54 1.5974 2.0847 2.0618
4.56 1.6920 2.1156 2.0872
4.58 1.7932 2.1366 2.0972
4.60 1.8958 2.1485 2.0934
4.62 1.9914 2.1529 2.0792
4.64 2.0721 2.1523 2.0593
4.66 2.1349 2.1497 2.0386
4.68 2.1830 2.1487 2.0214
4.70 2.2253 2.1528 2.0110
4.72 2.2718 2.1641 2.0093
4.74 2.3299 2.1833 2.0171
4.76 2.4008 2.2091 2.0341
4.78 2.4788 2.2387 2.0593
4.80 2.5531 2.2685 2.0912
4.82 2.6115 2.2953 2.1281
4.84 2.6454 2.3178 2.1683
4.86 2.6521 2.3365 2.2103
4.88 2.6353 2.3535 2.2530
4.90 2.6026 2.3715 2.2948
4.92 2.5628 2.3923 2.3343
4.94 2.5229 2.4160 2.3699
4.96 2.4873 2.4416 2.4000
4.98 2.4583 2.4670 2.4241
5.00 2.4362 2.4905 2.4421
5.02 2.4193 2.5116 2.4553
5.04 2.4040 2.5312 2.4661
5.06 2.3844 2.5512 2.4775
5.08 2.3544 2.5739 2.4923
5.10 2.3104 2.6011 2.5127
5.12 2.2531 2.6335 2.5392
5.14 2.1885 2.6706 2.5707
5.16 2.1260 2.7110 2.6052
5.18 2.0756 2.7528 2.6399
5.20 2.0443 2.7943 2.6730
5.22 2.0351 2.8343 2.7035
5.24 2.0469 2.8725 2.7319
5.26 2.0764 2.9093 2.7591
5.28 2.1205 2.9452 2.7868
5.30 2.1779 2.9803 2.8161
5.32 2.2488 3.0138 2.8481
5.34 2.3340 3.0441 2.8832
5.36 2.4326 3.0693 2.9219
5.38 2.5411 3.0885 2.9646
5.40 2.6524 3.1024 3.0110
5.42 2.7583 3.1135 3.0602
5.44 2.8511 3.1255 3.1108
5.46 2.9262 3.1421 3.1606
5.48 2.9833 3.1657 3.2071
5.50 3.0259 3.1966 3.2482
5.52 3.0597 3.2326 3.2825
5.54 3.0905 3.2704 3.3095
5.56 3.1231 3.3061 3.3293
5.58 3.1607 3.3368 3.3431
5.60 3.2048 3.3607 3.3521
5.62 3.2560 3.3776 3.3583
5.64 3.3139 3.3878 3.3636
5.66 3.3768 3.3923 3.3698
5.68 3.4411 3.3922 3.3779
5.70 3.5018 3.3887 3.3882
5.72 3.5536 3.3835 3.3995
5.74 3.5929 3.3786 3.4101
5.76 3.6196 3.3760 3.4183
5.78 3.6367 3.3775 3.4231
5.80 3.6478 3.3841 3.4254
5.82 3.6551 3.3956 3.4272
5.84 3.6585 3.4109 3.4309
5.86 3.6561 3.4282 3.4384
5.88 3.6472 3.4456 3.4501
5.90 3.6340 3.4615 3.4643
5.92 3.6208 3.4751 3.4782
5.94 3.6122 3.4861 3.4887
5.96 3.6100 3.4942 3.4938
5.98 3.6130 3.4991 3.4940
6.00 3.6173 3.5000 3.4918
6.02 3.6189 3.4967 3.4918
6.04 3.6153 3.4895 3.4982
6.06 3.6060 3.4801 3.5144
6.08 3.5923 3.4709 3.5409
6.10 3.5764 3.4652 3.5755
6.12 3.5604 3.4657 3.6140
6.14 3.5466 3.4742 3.6518
6.16 3.5376 3.4914 3.6845
6.18 3.5359 3.5170 3.7101
6.20 3.5439 3.5495 3.7281
6.22 3.5627 3.5872 3.7401
6.24 3.5910 3.6277 3.7483
6.26 3.6254 3.6682 3.7544
6.28 3.6602 3.7060 3.7596
6.30 3.6899 3.7387 3.7641
6.32 3.7103 3.7642 3.7672
6.34 3.7204 3.7817 3.7684
6.36 3.7226 3.7907 3.7676
6.38 3.7218 3.7920 3.7649
6.40 3.7234 3.7872 3.7610
6.42 3.7314 3.7782 3.7566
6.44 3.7474 3.7676 3.7522
6.46 3.7701 3.7577 3.7481
6.48 3.7963 3.7509 3.7444
6.50 3.8228 3.7489 3.7412
6.52 3.8470 3.7526 3.7388
6.54 3.8681 3.7619 3.7382
6.56 3.8868 3.7762 3.7405
6.58 3.9044 3.7942 3.7470
6.60 3.9216 3.8142 3.7588
6.62 3.9381 3.8346 3.7765
6.64 3.9524 3.8538 3.7999
6.66 3.9630 3.8711 3.8276
6.68 3.9689 3.8861 3.8578
6.70 3.9704 3.8993 3.8883
6.72 3.9692 3.9115 3.9173
6.74 3.9676 3.9235 3.9435
6.76 3.9678 3.9359 3.9661
6.78 3.9711 3.9488 3.9854
6.80 3.9772 3.9619 4.0016
6.82 3.9841 3.9748 4.0151
6.84 3.9888 3.9871 4.0263
6.86 3.9878 3.9986 4.0352
6.88 3.9784 4.0094 4.0416
6.90 3.9595 4.0199 4.0451
6.92 3.9323 4.0304 4.0457
6.94 3.9004 4.0411 4.0437
6.96 3.8695 4.0520 4.0397
6.98 3.8458 4.0627 4.0349
7.00 3.8347 4.0726 4.0303
7.02 3.8395 4.0813 4.0272
7.04 3.8605 4.0883 4.0261
7.06 3.8951 4.0933 4.0270
7.08 3.9382 4.0965 4.0294
7.10 3.9839 4.0984 4.0324
7.12 4.0261 4.0998 4.0349
7.14 4.0602 4.1018 4.0363
7.16 4.0838 4.1053 4.0363
7.18 4.0973 4.1110 4.0350
7.20 4.1036 4.1191 4.0332
7.22 4.1071 4.1289 4.0317
7.24 4.1125 4.1393 4.0319
7.26 4.1235 4.1490 4.0347
7.28 4.1414 4.1566 4.0411
7.30 4.1657 4.1614 4.0511
7.32 4.1942 4.1632 4.0641
7.34 4.2241 4.1625 4.0788
7.36 4.2525 4.1603 4.0937
7.38 4.2776 4.1573 4.1070
7.40 4.2981 4.1543 4.1171
7.42 4.3136 4.1515 4.1229
7.44 4.3241 4.1485 4.1242
7.46 4.3303 4.1447 4.1207
7.48 4.3328 4.1395 4.1130
7.50 4.3321 4.1324 4.1021
7.52 4.3284 4.1231 4.0890
7.54 4.3210 4.1117 4.0751
7.56 4.3088 4.0985 4.0621
7.58 4.2905 4.0839 4.0509
7.60 4.2657 4.0688 4.0422
7.62 4.2347 4.0537 4.0359
7.64 4.1996 4.0393 4.0312
7.66 4.1629 4.0260 4.0268
7.68 4.1271 4.0141 4.0216
7.70 4.0943 4.0036 4.0145
7.72 4.0657 3.9945 4.0049
7.74 4.0422 3.9865 3.9931
7.76 4.0248 3.9794 3.9799
7.78 4.0149 3.9730 3.9667
7.80 4.0140 3.9672 3.9544
7.82 4.0223 3.9616 3.9438
7.84 4.0381 3.9563 3.9348
7.86 4.0578 3.9510 3.9270
7.88 4.0762 3.9455 3.9196
7.90 4.0884 3.9398 3.9119
7.92 4.0912 3.9333 3.9039
7.94 4.0841 3.9259 3.8955
7.96 4.0684 3.9173 3.8873
7.98 4.0466 3.9073 3.8794
8.00 4.0208 3.8959 3.8717
8.02 3.9925 3.8833 3.8639
8.04 3.9628 3.8700 3.8553
8.06 3.9328 3.8563 3.8456
8.08 3.9041 3.8430 3.8347
8.10 3.8783 3.8306 3.8230
8.12 3.8561 3.8197 3.8112
```

Each is summed from zero, a row standing for 0.01 eV on either side, and the table gives the photon energy by which the area reaches each value. Areas are used since the mesh leaves spikes in the curve itself.

| Area under ε₂ from zero (eV) | Reached at rest by (eV) | At 300 K, pattern 1 (eV) | At 300 K, pattern 2 (eV) | Shift (meV) |
| --- | --- | --- | --- | --- |
| 0.01 | 4.191 | 3.755 | 3.823 | −402 ± 34 |
| 0.03 | 4.263 | 3.886 | 3.953 | −343 ± 33 |
| 0.1 | 4.382 | 4.092 | 4.132 | −270 ± 20 |
| 0.3 | 4.545 | 4.341 | 4.347 | −201 ± 3 |
| 1 | 4.860 | 4.704 | 4.713 | −152 ± 5 |
| 3 | 5.644 | 5.463 | 5.494 | −166 ± 15 |

The area in each window, in eV, shows how the motion changes the absorption there.

| Window (eV) | At rest | At 300 K |
| --- | --- | --- |
| 3.0 to 3.5 | 0.0000 | 0.0001 ± 0.0001 |
| 3.5 to 4.0 | 0.0000 | 0.0523 ± 0.0091 |
| 4.0 to 4.5 | 0.2323 | 0.5125 ± 0.0067 |
| 4.5 to 5.0 | 1.1247 | 1.0955 ± 0.0241 |
| 5.0 to 5.5 | 1.1895 | 1.4082 ± 0.0234 |
| 5.5 to 6.0 | 1.7322 | 1.6988 ± 0.0030 |
| 6.0 to 6.5 | 1.8245 | 1.8305 ± 0.0140 |
| 6.5 to 7.0 | 1.9670 | 1.9591 ± 0.0011 |
| 7.0 to 7.5 | 2.0634 | 2.0473 ± 0.0170 |
| 7.5 to 8.0 | 2.0649 | 1.9951 ± 0.0044 |

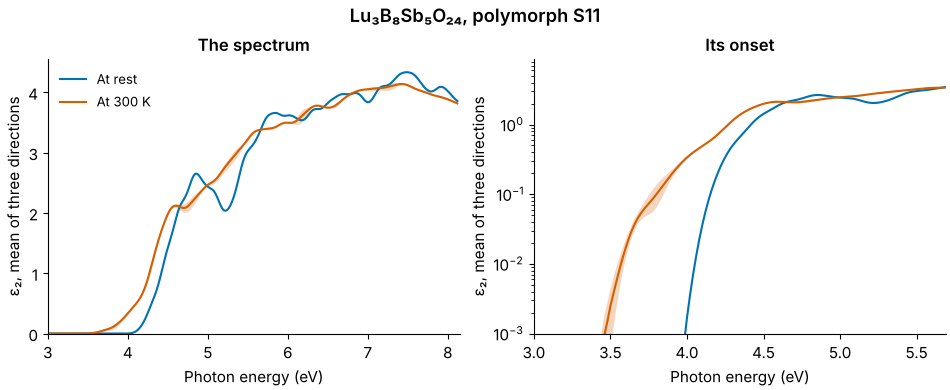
The imaginary part of the permittivity in a supercell of 160 atoms, at rest and displaced as at 300 K, on a linear and a logarithmic scale. The shading spans the two pairs of arrangements. Both curves have the same Gaussian smearing of 0.1 eV.

### Limits

The mesh's least gap at rest is 4.15 eV, against 4.11 eV at the wave vectors where the gap's shift is followed. A mesh this coarse can leave false peaks in either curve, and no finer one was tried.

The smallest areas can follow the smearing's tail and each arrangement's outermost levels, whose least gaps on the mesh are 3.57, 3.66, 3.82 and 3.69 eV. Those depend on the supercell's size, so these shifts aren't the gap's.

These arrangements are among those used for the gap against temperature, so agreement with its shifts is no independent check.

Electrons and holes don't interact, the gap is that of r²SCAN+rVV10, and spin–orbit coupling, thermal expansion and polar waves longer than the supercell are left out.

The bars are half the difference between two pairs of arrangements, and at least one in the last digit. They cover sampling alone, and two pairs can agree by chance.

The displacements are those of PET-MAD's harmonic phonons, and DFT's restoring work on them is 1.08 times the harmonic one.

### Wall time and hardware

VASP, r²SCAN+rVV10, self-consistent density and optical spectrum of a supercell of 160 atoms: a median of 62 min of wall time each (61 to 226 over 5 runs, to the nearest minute), on 60 virtual x86-64 CPUs of shared hosts, with one rank on each or on every other one
